# Powder patterns and thermal motion: Lu9Nb2Tl, polymorph F3

DFT here is VASP in r²SCAN+rVV10.

Lu9Nb2Tl is treated as an alloy, with no charges.

The phonons here are calculated in the learned interatomic potential that was used for the structure search.

A powder pattern is how a laboratory would recognise the phase. The lines' places follow from the cell by Bragg's law, λ = 2d sin θ, and their strengths from the structure factor F = Σ f·exp(−2π² g·U·g)·exp(2πi g·r), summed over the atoms. Here g is the reciprocal vector of length 1/d, r an atom's place, U its tensor of mean square displacements, and f its scattering strength. For X-rays f starts at the atomic number and falls with sin θ/λ, and for neutrons it's a fixed length, which doesn't grow with the atomic number. Both come from standard tables for neutral, natural atoms. The wavelength is set to λ = 1.5406 Å (copper Kα₁) throughout.

Polymorph F3 is an ensemble of orderings. Patterns were simulated for ordering F3-1 (Pmm2, 48 atoms) and ordering F3-153 (Pmm2, 48 atoms), which stand for 77% and 21% of its weight at 300 K, each for itself and for any uncalculated orderings that are assigned to it. The drawn pattern is their sum with those weights. Each is a periodic ordering, so disorder within a crystal isn't included.

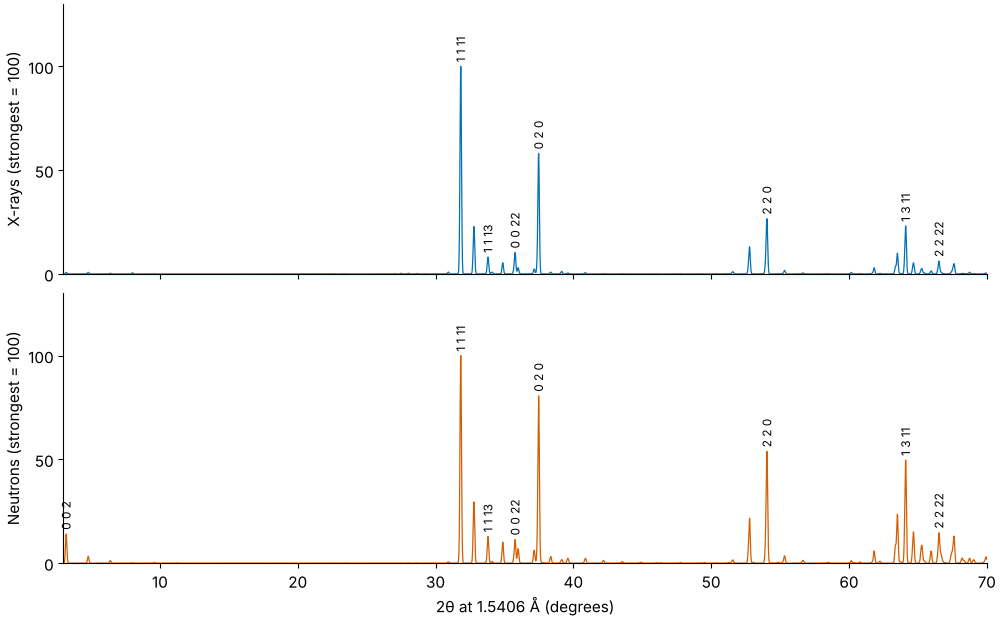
The calculated powder pattern of ordering F3-1 and ordering F3-153, added by their weights as separate crystallites, for X-rays (top) and neutrons (bottom). Lines are given a full width of 0.12°, and some strong peaks are labelled, in the conventional cell of ordering F3-1, by the reflection that adds the most at their top.

## Ordering F3-1

DFT's static cell, in Pmm2, has a = 4.788, b = 4.789 and c = 54.788 Å, with α = 90.0°, β = 90.0° and γ = 90.0°. The thermal strain comes from the learned potential's phonons in twelve strained cells. To first order it is the elastic compliance times Σ E·γ/V, where E is a mode's energy with its zero-point part, γ its Grüneisen tensor and V the volume. At 300 K that gives 0.13%, 0.12% and 0.70% along a, b and c. The cell then has a = 4.794, b = 4.795 and c = 55.170 Å, with α = 90.0°, β = 90.0° and γ = 90.0°, which is 0.9% larger in volume. The fractional coordinates are left as DFT's.

### Thermal motion

An atom of mass m has U = Σ E·e·e*/(m·ω²), averaged over the mesh's wave vectors and summed over the branches, where E is a mode's energy with its zero-point part and e the atom's part of its eigenvector. These come from the learned potential's harmonic phonons, on a mesh of 16×16×2. A finite mesh misses a little of the longest waves' motion. At 300 K the distinct sites have the following, in Å², with B = 8π²U for the mean.

| Element and Wyckoff letter | x | y | z | Least U | Middle | Greatest | Mean U | B |
| --- | --- | --- | --- | --- | --- | --- | --- | --- |
| Nb c | 0.5000 | 0.9997 | 0.9591 | 0.0086 | 0.0132 | 0.0144 | 0.0121 | 0.96 |
| Nb c | 0.5000 | 0.9990 | 0.0158 | 0.0061 | 0.0062 | 0.0073 | 0.0065 | 0.51 |
| Nb a | 0.0000 | 0.9992 | 0.9856 | 0.0061 | 0.0063 | 0.0073 | 0.0066 | 0.52 |
| Nb a | 0.0000 | 0.9991 | 0.0439 | 0.0086 | 0.0115 | 0.0122 | 0.0107 | 0.85 |
| Nb b | 0.0000 | 0.4992 | 0.9576 | 0.0086 | 0.0115 | 0.0122 | 0.0108 | 0.85 |
| Nb b | 0.0000 | 0.4990 | 0.0159 | 0.0061 | 0.0063 | 0.0073 | 0.0066 | 0.52 |
| Nb d | 0.5000 | 0.4993 | 0.9857 | 0.0061 | 0.0062 | 0.0073 | 0.0065 | 0.52 |
| Nb d | 0.5000 | 0.4988 | 0.0424 | 0.0086 | 0.0133 | 0.0144 | 0.0121 | 0.95 |
| Lu c | 0.5000 | 0.0000 | 0.7904 | 0.0083 | 0.0085 | 0.0085 | 0.0085 | 0.67 |
| Lu a | 0.0000 | 0.9996 | 0.9226 | 0.0070 | 0.0095 | 0.0100 | 0.0088 | 0.70 |
| Lu a | 0.0000 | 0.9984 | 0.3888 | 0.0082 | 0.0082 | 0.0083 | 0.0083 | 0.65 |
| Lu c | 0.5000 | 0.9989 | 0.0789 | 0.0068 | 0.0093 | 0.0098 | 0.0087 | 0.68 |
| Lu a | 0.0000 | 0.0001 | 0.8358 | 0.0077 | 0.0109 | 0.0109 | 0.0099 | 0.78 |
| Lu a | 0.0000 | 0.9990 | 0.1227 | 0.0073 | 0.0154 | 0.0154 | 0.0127 | 1.00 |
| Lu a | 0.0000 | 0.9998 | 0.7457 | 0.0088 | 0.0092 | 0.0094 | 0.0091 | 0.72 |
| Lu c | 0.5000 | 0.9988 | 0.1659 | 0.0075 | 0.0109 | 0.0112 | 0.0099 | 0.78 |
| Lu c | 0.5000 | 0.9983 | 0.5194 | 0.0079 | 0.0107 | 0.0112 | 0.0099 | 0.78 |
| Lu a | 0.0000 | 0.9994 | 0.6552 | 0.0090 | 0.0090 | 0.0091 | 0.0091 | 0.72 |
| Lu a | 0.0000 | 0.9987 | 0.2095 | 0.0082 | 0.0082 | 0.0084 | 0.0083 | 0.65 |
| Lu c | 0.5000 | 0.9984 | 0.4324 | 0.0077 | 0.0108 | 0.0114 | 0.0100 | 0.79 |
| Lu a | 0.0000 | 0.9985 | 0.5636 | 0.0089 | 0.0089 | 0.0093 | 0.0090 | 0.71 |
| Lu c | 0.5000 | 0.9996 | 0.7005 | 0.0090 | 0.0091 | 0.0091 | 0.0091 | 0.72 |
| Lu c | 0.5000 | 0.9988 | 0.2556 | 0.0076 | 0.0108 | 0.0114 | 0.0100 | 0.79 |
| Lu a | 0.0000 | 0.9985 | 0.4759 | 0.0071 | 0.0152 | 0.0152 | 0.0125 | 0.99 |
| Lu c | 0.5000 | 0.9990 | 0.6098 | 0.0088 | 0.0092 | 0.0094 | 0.0092 | 0.72 |
| Lu c | 0.5000 | 0.9986 | 0.3427 | 0.0077 | 0.0108 | 0.0115 | 0.0100 | 0.79 |
| Lu b | 0.0000 | 0.5000 | 0.7918 | 0.0088 | 0.0088 | 0.0096 | 0.0091 | 0.72 |
| Lu d | 0.5000 | 0.4997 | 0.9227 | 0.0069 | 0.0093 | 0.0099 | 0.0087 | 0.69 |
| Lu d | 0.5000 | 0.4984 | 0.3863 | 0.0082 | 0.0082 | 0.0083 | 0.0083 | 0.65 |
| Lu b | 0.0000 | 0.4990 | 0.0789 | 0.0069 | 0.0095 | 0.0100 | 0.0088 | 0.69 |
| Lu d | 0.5000 | 0.5002 | 0.8358 | 0.0077 | 0.0109 | 0.0109 | 0.0099 | 0.78 |
| Lu b | 0.0000 | 0.5000 | 0.8789 | 0.0074 | 0.0156 | 0.0156 | 0.0129 | 1.02 |
| Lu d | 0.5000 | 0.4998 | 0.7457 | 0.0088 | 0.0092 | 0.0094 | 0.0091 | 0.72 |
| Lu b | 0.0000 | 0.4988 | 0.1659 | 0.0075 | 0.0109 | 0.0112 | 0.0099 | 0.78 |
| Lu d | 0.5000 | 0.4988 | 0.2992 | 0.0070 | 0.0150 | 0.0150 | 0.0123 | 0.97 |
| Lu b | 0.0000 | 0.4984 | 0.5194 | 0.0079 | 0.0107 | 0.0112 | 0.0099 | 0.78 |
| Lu d | 0.5000 | 0.4994 | 0.6550 | 0.0090 | 0.0091 | 0.0091 | 0.0091 | 0.72 |
| Lu d | 0.5000 | 0.4987 | 0.2120 | 0.0082 | 0.0082 | 0.0082 | 0.0082 | 0.65 |
| Lu b | 0.0000 | 0.4984 | 0.4324 | 0.0077 | 0.0108 | 0.0114 | 0.0100 | 0.79 |
| Lu d | 0.5000 | 0.4986 | 0.5649 | 0.0084 | 0.0086 | 0.0086 | 0.0085 | 0.67 |
| Lu b | 0.0000 | 0.4996 | 0.7003 | 0.0090 | 0.0090 | 0.0091 | 0.0091 | 0.72 |
| Lu b | 0.0000 | 0.4988 | 0.2556 | 0.0076 | 0.0108 | 0.0114 | 0.0100 | 0.79 |
| Lu b | 0.0000 | 0.4990 | 0.6098 | 0.0088 | 0.0092 | 0.0094 | 0.0092 | 0.72 |
| Lu b | 0.0000 | 0.4985 | 0.3427 | 0.0077 | 0.0108 | 0.0115 | 0.0100 | 0.79 |
| Tl c | 0.5000 | 0.0000 | 0.8791 | 0.0100 | 0.0100 | 0.0112 | 0.0104 | 0.82 |
| Tl a | 0.0000 | 0.9987 | 0.2992 | 0.0102 | 0.0102 | 0.0107 | 0.0103 | 0.82 |
| Tl d | 0.5000 | 0.4990 | 0.1225 | 0.0099 | 0.0099 | 0.0111 | 0.0103 | 0.81 |
| Tl d | 0.5000 | 0.4984 | 0.4759 | 0.0102 | 0.0102 | 0.0108 | 0.0104 | 0.82 |

| T (K) | Mean U of Nb | Mean U of Lu | Mean U of Tl |
| --- | --- | --- | --- |
| 0 | 0.0017 | 0.0013 | 0.0013 |
| 100 | 0.0034 | 0.0034 | 0.0036 |
| 200 | 0.0061 | 0.0065 | 0.0070 |
| 300 | 0.0090 | 0.0096 | 0.0104 |
| 400 | 0.0119 | 0.0127 | 0.0138 |
| 600 | 0.0177 | 0.0191 | 0.0206 |
| 900 | 0.0266 | 0.0286 | 0.0309 |

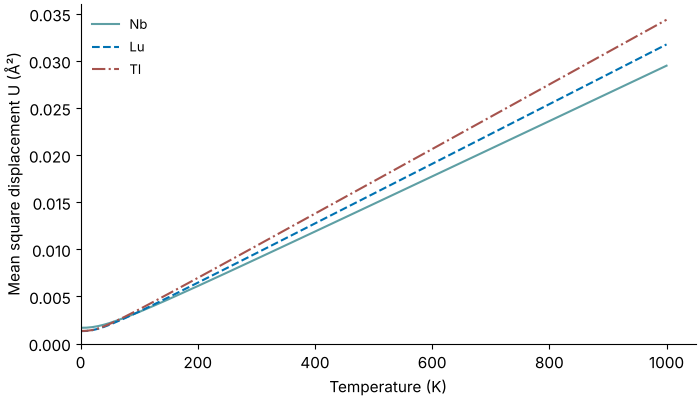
The harmonic mean square displacement along one direction in ordering F3-1, averaged over directions and over each element's atoms. What remains at 0 K is zero-point motion.

### The strongest X-ray line, worked through

For 1 1 11, d = 2.8086 Å, so 2θ = 31.84° and sin θ/λ = 0.1780 per Å. Each element's sum is over its atoms in the calculated cell of 48, and holds their phases and thermal factors.

| Element | f (electrons) | Sum, real part | Imaginary part |
| --- | --- | --- | --- |
| Nb | 33.40 | 2.573 | 0.133 |
| Lu | 61.55 | −32.705 | 1.128 |
| Tl | 70.59 | −3.567 | −0.239 |

Adding f times each sum gives |F| = 2179.7 electrons. The line's strength is |F|² times the number of equivalent reflections, 8, times the Lorentz and polarisation factor (1 + cos²2θ)/(sin²θ·cos θ) = 23.8. Neutrons have the same form without the factor 1 + cos²2θ.

### Lines

From 2θ = 3.1° to 70°, 47 distinct reflections reach 1% of the strongest for X-rays or for neutrons. Reflections that overlap are listed apart.

| h k l | d (Å) | 2θ (°) | Equivalents | X-ray F (electrons) | X-ray strength (strongest = 100) | Neutron F (fm) | Neutron strength (strongest = 100) |
| --- | --- | --- | --- | --- | --- | --- | --- |
| 0 0 2 | 27.5850 | 3.20 | 2 | 30.0 | 0.5 | 19.5 | 14.3 |
| 0 0 3 | 18.3900 | 4.80 | 2 | 59.1 | 0.9 | 12.4 | 2.6 |
| 0 0 4 | 13.7925 | 6.40 | 2 | 46.5 | 0.3 | 11.3 | 1.2 |
| 1 1 11 | 2.8086 | 31.84 | 8 | 2179.7 | 100.0 | 249.1 | 100.0 |
| 1 1 12 | 2.7285 | 32.80 | 8 | 1040.4 | 21.4 | 134.8 | 27.7 |
| 1 1 13 | 2.6487 | 33.81 | 8 | 665.9 | 8.2 | 94.8 | 12.9 |
| 1 1 14 | 2.5699 | 34.88 | 8 | 581.1 | 5.8 | 89.1 | 10.8 |
| 0 0 22 | 2.5077 | 35.78 | 2 | 1689.2 | 11.6 | 198.9 | 12.9 |
| 1 1 15 | 2.4927 | 36.00 | 8 | 442.4 | 3.2 | 75.1 | 7.2 |
| 1 1 16 | 2.4174 | 37.16 | 8 | 413.6 | 2.6 | 74.6 | 6.7 |
| 0 0 23 | 2.3987 | 37.46 | 2 | 1550.0 | 8.9 | 193.9 | 11.2 |
| 0 2 0 | 2.3973 | 37.49 | 2 | 2582.2 | 24.6 | 339.6 | 34.4 |
| 2 0 0 | 2.3970 | 37.49 | 2 | 2582.0 | 24.6 | 339.6 | 34.4 |
| 1 1 17 | 2.3443 | 38.37 | 8 | 242.7 | 0.8 | 53.1 | 3.2 |
| 0 0 24 | 2.2988 | 39.16 | 2 | 651.9 | 1.4 | 84.7 | 2.0 |
| 1 1 18 | 2.2735 | 39.61 | 8 | 193.0 | 0.5 | 47.1 | 2.4 |
| 1 1 19 | 2.2053 | 40.89 | 8 | 168.2 | 0.3 | 44.0 | 2.0 |
| 1 1 20 | 2.1396 | 42.20 | 8 | 128.1 | 0.2 | 37.6 | 1.4 |
| 0 2 22 | 1.7329 | 52.79 | 4 | 1477.8 | 7.5 | 193.5 | 12.3 |
| 2 0 22 | 1.7328 | 52.79 | 4 | 1472.6 | 7.4 | 192.8 | 12.2 |
| 0 2 23 | 1.6956 | 54.04 | 4 | 1340.1 | 5.8 | 185.9 | 11.0 |
| 2 0 23 | 1.6955 | 54.04 | 4 | 1348.6 | 5.9 | 187.0 | 11.1 |
| 2 2 0 | 1.6950 | 54.06 | 4 | 2246.2 | 16.3 | 328.5 | 34.2 |
| 0 2 24 | 1.6592 | 55.33 | 4 | 571.9 | 1.0 | 82.1 | 2.1 |
| 2 0 24 | 1.6591 | 55.33 | 4 | 566.4 | 1.0 | 81.3 | 2.0 |
| 1 1 32 | 1.5367 | 60.17 | 8 | 405.2 | 0.8 | 49.4 | 1.3 |
| 1 1 33 | 1.4994 | 61.83 | 8 | 866.4 | 3.6 | 116.4 | 7.0 |
| 1 1 34 | 1.4636 | 63.51 | 8 | 1608.6 | 11.6 | 236.2 | 27.6 |
| 1 3 11 | 1.4513 | 64.12 | 8 | 1672.6 | 12.3 | 232.8 | 26.5 |
| 3 1 11 | 1.4512 | 64.12 | 8 | 1669.5 | 12.3 | 232.3 | 26.4 |
| 1 3 12 | 1.4399 | 64.69 | 8 | 787.4 | 2.7 | 125.4 | 7.6 |
| 3 1 12 | 1.4398 | 64.69 | 8 | 795.6 | 2.7 | 126.7 | 7.7 |
| 1 1 35 | 1.4293 | 65.22 | 8 | 500.0 | 1.1 | 76.0 | 2.8 |
| 1 3 13 | 1.4278 | 65.30 | 8 | 508.9 | 1.1 | 89.2 | 3.8 |
| 3 1 13 | 1.4277 | 65.31 | 8 | 508.0 | 1.1 | 89.1 | 3.8 |
| 2 2 21 | 1.4243 | 65.48 | 8 | 362.8 | 0.6 | 49.0 | 1.1 |
| 1 3 14 | 1.4150 | 65.96 | 8 | 441.0 | 0.8 | 83.3 | 3.3 |
| 3 1 14 | 1.4149 | 65.97 | 8 | 440.4 | 0.8 | 83.3 | 3.3 |
| 2 2 22 | 1.4043 | 66.53 | 8 | 1313.9 | 7.0 | 187.6 | 16.3 |
| 1 3 15 | 1.4017 | 66.67 | 8 | 336.4 | 0.5 | 70.6 | 2.3 |
| 3 1 15 | 1.4016 | 66.68 | 8 | 335.4 | 0.5 | 70.5 | 2.3 |
| 1 3 16 | 1.3879 | 67.42 | 8 | 311.1 | 0.4 | 69.5 | 2.2 |
| 3 1 16 | 1.3878 | 67.43 | 8 | 309.7 | 0.4 | 69.3 | 2.2 |
| 2 2 23 | 1.3843 | 67.62 | 8 | 1189.2 | 5.6 | 179.4 | 14.6 |
| 1 3 17 | 1.3736 | 68.22 | 8 | 186.5 | 0.1 | 50.6 | 1.1 |
| 3 1 17 | 1.3735 | 68.22 | 8 | 186.4 | 0.1 | 50.6 | 1.1 |
| 2 2 24 | 1.3642 | 68.75 | 8 | 506.8 | 1.0 | 78.9 | 2.8 |

## Ordering F3-153

The static cell, unrelaxed in DFT and in Pmm2, has a = 4.790, b = 4.793 and c = 54.931 Å, with α = 90.0°, β = 90.0° and γ = 90.0°. The thermal strain comes from the learned potential's phonons in twelve strained cells. To first order it is the elastic compliance times Σ E·γ/V, where E is a mode's energy with its zero-point part, γ its Grüneisen tensor and V the volume. At 300 K that gives 0.15%, 0.12% and 0.67% along a, b and c. The cell then has a = 4.798, b = 4.798 and c = 55.297 Å, with α = 90.0°, β = 90.0° and γ = 90.0°, which is 0.9% larger in volume. The fractional coordinates are left as the static cell's.

### Thermal motion

An atom of mass m has U = Σ E·e·e*/(m·ω²), averaged over the mesh's wave vectors and summed over the branches, where E is a mode's energy with its zero-point part and e the atom's part of its eigenvector. These come from the learned potential's harmonic phonons, on a mesh of 16×16×2. A finite mesh misses a little of the longest waves' motion. At 300 K the distinct sites have the following, in Å², with B = 8π²U for the mean.

| Element and Wyckoff letter | x | y | z | Least U | Middle | Greatest | Mean U | B |
| --- | --- | --- | --- | --- | --- | --- | --- | --- |
| Lu d | 0.5000 | 0.5000 | 0.2121 | 0.0089 | 0.0093 | 0.0094 | 0.0092 | 0.73 |
| Lu c | 0.5000 | 0.0000 | 0.0783 | 0.0082 | 0.0082 | 0.0091 | 0.0085 | 0.67 |
| Tl c | 0.5000 | 0.0000 | 0.6108 | 0.0099 | 0.0105 | 0.0108 | 0.0104 | 0.82 |
| Lu d | 0.5000 | 0.5000 | 0.9222 | 0.0069 | 0.0094 | 0.0099 | 0.0087 | 0.69 |
| Lu c | 0.5000 | 0.0000 | 0.1678 | 0.0088 | 0.0088 | 0.0091 | 0.0089 | 0.70 |
| Nb d | 0.5000 | 0.5000 | 0.0423 | 0.0084 | 0.0132 | 0.0146 | 0.0121 | 0.95 |
| Nb d | 0.5000 | 0.5000 | 0.9852 | 0.0061 | 0.0063 | 0.0073 | 0.0065 | 0.52 |
| Tl c | 0.5000 | 0.0000 | 0.8761 | 0.0097 | 0.0102 | 0.0111 | 0.0103 | 0.82 |
| Lu d | 0.5000 | 0.5000 | 0.1236 | 0.0092 | 0.0093 | 0.0093 | 0.0093 | 0.73 |
| Nb c | 0.5000 | 0.0000 | 0.0153 | 0.0062 | 0.0062 | 0.0074 | 0.0066 | 0.52 |
| Nb c | 0.5000 | 0.0000 | 0.9581 | 0.0086 | 0.0141 | 0.0142 | 0.0123 | 0.97 |
| Lu c | 0.5000 | 0.0000 | 0.2565 | 0.0084 | 0.0086 | 0.0086 | 0.0085 | 0.67 |
| Lu d | 0.5000 | 0.5000 | 0.8322 | 0.0073 | 0.0097 | 0.0104 | 0.0091 | 0.72 |
| Lu c | 0.5000 | 0.0000 | 0.6994 | 0.0075 | 0.0097 | 0.0105 | 0.0092 | 0.73 |
| Lu d | 0.5000 | 0.5000 | 0.4772 | 0.0086 | 0.0094 | 0.0098 | 0.0093 | 0.73 |
| Tl c | 0.5000 | 0.0000 | 0.3450 | 0.0102 | 0.0103 | 0.0109 | 0.0105 | 0.83 |
| Lu c | 0.5000 | 0.0000 | 0.7878 | 0.0074 | 0.0096 | 0.0105 | 0.0092 | 0.72 |
| Lu d | 0.5000 | 0.5000 | 0.5665 | 0.0078 | 0.0107 | 0.0112 | 0.0099 | 0.78 |
| Lu c | 0.5000 | 0.0000 | 0.4329 | 0.0084 | 0.0086 | 0.0086 | 0.0085 | 0.67 |
| Lu d | 0.5000 | 0.5000 | 0.3007 | 0.0079 | 0.0107 | 0.0111 | 0.0099 | 0.78 |
| Tl d | 0.5000 | 0.5000 | 0.7436 | 0.0096 | 0.0107 | 0.0108 | 0.0104 | 0.82 |
| Lu c | 0.5000 | 0.0000 | 0.5219 | 0.0084 | 0.0085 | 0.0086 | 0.0085 | 0.67 |
| Lu d | 0.5000 | 0.5000 | 0.3889 | 0.0079 | 0.0107 | 0.0112 | 0.0099 | 0.78 |
| Lu d | 0.5000 | 0.5000 | 0.6551 | 0.0075 | 0.0096 | 0.0105 | 0.0092 | 0.73 |
| Lu a | 0.0000 | 0.0000 | 0.2120 | 0.0089 | 0.0093 | 0.0094 | 0.0092 | 0.73 |
| Lu b | 0.0000 | 0.5000 | 0.0783 | 0.0083 | 0.0083 | 0.0092 | 0.0086 | 0.68 |
| Lu b | 0.0000 | 0.5000 | 0.6106 | 0.0072 | 0.0150 | 0.0159 | 0.0127 | 1.00 |
| Lu a | 0.0000 | 0.0000 | 0.9221 | 0.0069 | 0.0094 | 0.0101 | 0.0088 | 0.70 |
| Lu b | 0.0000 | 0.5000 | 0.1677 | 0.0088 | 0.0088 | 0.0091 | 0.0089 | 0.70 |
| Nb a | 0.0000 | 0.0000 | 0.0424 | 0.0084 | 0.0134 | 0.0144 | 0.0120 | 0.95 |
| Nb a | 0.0000 | 0.0000 | 0.9853 | 0.0061 | 0.0063 | 0.0073 | 0.0065 | 0.52 |
| Lu b | 0.0000 | 0.5000 | 0.8761 | 0.0074 | 0.0151 | 0.0163 | 0.0129 | 1.02 |
| Lu a | 0.0000 | 0.0000 | 0.1239 | 0.0092 | 0.0092 | 0.0093 | 0.0093 | 0.73 |
| Nb b | 0.0000 | 0.5000 | 0.0153 | 0.0063 | 0.0063 | 0.0074 | 0.0067 | 0.53 |
| Nb b | 0.0000 | 0.5000 | 0.9582 | 0.0086 | 0.0119 | 0.0121 | 0.0109 | 0.86 |
| Lu b | 0.0000 | 0.5000 | 0.2563 | 0.0088 | 0.0088 | 0.0094 | 0.0090 | 0.71 |
| Lu a | 0.0000 | 0.0000 | 0.8322 | 0.0074 | 0.0103 | 0.0108 | 0.0095 | 0.75 |
| Lu b | 0.0000 | 0.5000 | 0.6996 | 0.0075 | 0.0106 | 0.0108 | 0.0096 | 0.76 |
| Lu a | 0.0000 | 0.0000 | 0.4775 | 0.0086 | 0.0093 | 0.0098 | 0.0093 | 0.73 |
| Lu b | 0.0000 | 0.5000 | 0.3448 | 0.0071 | 0.0153 | 0.0153 | 0.0126 | 0.99 |
| Lu b | 0.0000 | 0.5000 | 0.7881 | 0.0075 | 0.0105 | 0.0110 | 0.0096 | 0.76 |
| Lu a | 0.0000 | 0.0000 | 0.5661 | 0.0079 | 0.0109 | 0.0113 | 0.0100 | 0.79 |
| Lu b | 0.0000 | 0.5000 | 0.4333 | 0.0088 | 0.0088 | 0.0093 | 0.0090 | 0.71 |
| Lu a | 0.0000 | 0.0000 | 0.3007 | 0.0079 | 0.0107 | 0.0111 | 0.0099 | 0.78 |
| Lu a | 0.0000 | 0.0000 | 0.7442 | 0.0072 | 0.0146 | 0.0167 | 0.0129 | 1.01 |
| Lu b | 0.0000 | 0.5000 | 0.5217 | 0.0088 | 0.0088 | 0.0093 | 0.0090 | 0.71 |
| Lu a | 0.0000 | 0.0000 | 0.3887 | 0.0079 | 0.0107 | 0.0112 | 0.0099 | 0.79 |
| Lu a | 0.0000 | 0.0000 | 0.6552 | 0.0075 | 0.0105 | 0.0106 | 0.0096 | 0.75 |

| T (K) | Mean U of Lu | Mean U of Tl | Mean U of Nb |
| --- | --- | --- | --- |
| 0 | 0.0013 | 0.0013 | 0.0017 |
| 100 | 0.0034 | 0.0036 | 0.0034 |
| 200 | 0.0065 | 0.0070 | 0.0063 |
| 300 | 0.0096 | 0.0104 | 0.0092 |
| 400 | 0.0128 | 0.0138 | 0.0122 |
| 600 | 0.0191 | 0.0207 | 0.0182 |
| 900 | 0.0286 | 0.0310 | 0.0272 |

### The strongest X-ray line, worked through

For 1 1 11, d = 2.8122 Å, so 2θ = 31.79° and sin θ/λ = 0.1778 per Å. Each element's sum is over its atoms in the calculated cell of 48, and holds their phases and thermal factors.

| Element | f (electrons) | Sum, real part | Imaginary part |
| --- | --- | --- | --- |
| Lu | 61.57 | −0.814 | 31.684 |
| Tl | 70.60 | 0.968 | 3.510 |
| Nb | 33.41 | 0.052 | −2.499 |

Adding f times each sum gives |F| = 2115.2 electrons. The line's strength is |F|² times the number of equivalent reflections, 8, times the Lorentz and polarisation factor (1 + cos²2θ)/(sin²θ·cos θ) = 23.9. Neutrons have the same form without the factor 1 + cos²2θ.

### Lines

From 2θ = 3.1° to 70°, 52 distinct reflections reach 1% of the strongest for X-rays or for neutrons. Reflections that overlap are listed apart.

| h k l | d (Å) | 2θ (°) | Equivalents | X-ray F (electrons) | X-ray strength (strongest = 100) | Neutron F (fm) | Neutron strength (strongest = 100) |
| --- | --- | --- | --- | --- | --- | --- | --- |
| 0 0 2 | 27.6484 | 3.19 | 2 | 49.6 | 1.5 | 15.8 | 10.0 |
| 0 0 3 | 18.4323 | 4.79 | 2 | 21.1 | 0.1 | 17.6 | 5.5 |
| 0 0 4 | 13.8242 | 6.39 | 2 | 46.0 | 0.3 | 11.1 | 1.2 |
| 1 1 10 | 2.8918 | 30.90 | 8 | 246.7 | 1.4 | 24.8 | 1.1 |
| 1 1 11 | 2.8122 | 31.79 | 8 | 2115.2 | 100.0 | 241.6 | 100.0 |
| 1 1 12 | 2.7321 | 32.75 | 8 | 1224.2 | 31.4 | 156.8 | 39.8 |
| 1 1 13 | 2.6524 | 33.77 | 8 | 665.2 | 8.7 | 94.7 | 13.7 |
| 0 0 21 | 2.6332 | 34.02 | 2 | 485.8 | 1.1 | 53.9 | 1.1 |
| 1 1 14 | 2.5736 | 34.83 | 8 | 466.0 | 4.0 | 73.8 | 7.9 |
| 0 0 22 | 2.5135 | 35.69 | 2 | 1464.3 | 9.3 | 171.8 | 10.2 |
| 1 1 15 | 2.4964 | 35.95 | 8 | 404.1 | 2.8 | 70.7 | 6.8 |
| 1 1 16 | 2.4211 | 37.10 | 8 | 320.5 | 1.6 | 61.9 | 4.9 |
| 0 0 23 | 2.4042 | 37.37 | 2 | 1848.3 | 13.4 | 230.5 | 16.9 |
| 0 2 0 | 2.3992 | 37.45 | 2 | 2582.1 | 26.1 | 339.5 | 36.5 |
| 2 0 0 | 2.3988 | 37.46 | 2 | 2582.3 | 26.1 | 339.6 | 36.5 |
| 1 1 17 | 2.3480 | 38.30 | 8 | 280.8 | 1.2 | 58.7 | 4.2 |
| 0 0 24 | 2.3040 | 39.06 | 2 | 471.8 | 0.8 | 62.5 | 1.1 |
| 1 1 18 | 2.2772 | 39.54 | 8 | 238.6 | 0.8 | 53.6 | 3.3 |
| 1 1 19 | 2.2090 | 40.82 | 8 | 183.0 | 0.4 | 45.4 | 2.2 |
| 1 1 20 | 2.1433 | 42.13 | 8 | 164.5 | 0.3 | 43.3 | 1.9 |
| 1 1 21 | 2.0802 | 43.47 | 8 | 119.7 | 0.2 | 35.5 | 1.2 |
| 0 2 21 | 1.7735 | 51.49 | 4 | 424.5 | 0.7 | 52.6 | 1.0 |
| 2 0 21 | 1.7733 | 51.49 | 4 | 424.7 | 0.7 | 52.6 | 1.0 |
| 0 2 22 | 1.7355 | 52.70 | 4 | 1276.6 | 5.9 | 166.6 | 9.7 |
| 2 0 22 | 1.7353 | 52.70 | 4 | 1276.8 | 5.9 | 166.6 | 9.7 |
| 0 2 23 | 1.6983 | 53.95 | 4 | 1607.9 | 8.9 | 222.4 | 16.7 |
| 2 0 23 | 1.6981 | 53.95 | 4 | 1608.1 | 8.9 | 222.4 | 16.7 |
| 2 2 0 | 1.6964 | 54.01 | 4 | 2246.2 | 17.3 | 328.4 | 36.3 |
| 0 2 24 | 1.6618 | 55.23 | 4 | 409.6 | 0.5 | 59.9 | 1.2 |
| 2 0 24 | 1.6617 | 55.23 | 4 | 409.6 | 0.5 | 59.9 | 1.2 |
| 1 1 33 | 1.5024 | 61.69 | 8 | 518.6 | 1.4 | 66.3 | 2.4 |
| 1 1 34 | 1.4666 | 63.37 | 8 | 1859.2 | 16.6 | 272.7 | 39.2 |
| 1 3 11 | 1.4526 | 64.05 | 8 | 1619.7 | 12.3 | 225.3 | 26.3 |
| 3 1 11 | 1.4525 | 64.06 | 8 | 1620.0 | 12.3 | 225.3 | 26.3 |
| 1 3 12 | 1.4413 | 64.62 | 8 | 935.4 | 4.0 | 147.0 | 11.1 |
| 3 1 12 | 1.4411 | 64.62 | 8 | 935.5 | 4.0 | 147.0 | 11.1 |
| 1 3 13 | 1.4292 | 65.23 | 8 | 506.6 | 1.2 | 88.9 | 4.0 |
| 3 1 13 | 1.4290 | 65.24 | 8 | 506.8 | 1.2 | 88.9 | 4.0 |
| 2 2 21 | 1.4261 | 65.39 | 8 | 378.6 | 0.6 | 51.3 | 1.3 |
| 1 3 14 | 1.4165 | 65.89 | 8 | 357.2 | 0.6 | 69.8 | 2.4 |
| 3 1 14 | 1.4163 | 65.90 | 8 | 357.2 | 0.6 | 69.8 | 2.4 |
| 2 2 22 | 1.4061 | 66.44 | 8 | 1135.1 | 5.6 | 161.5 | 12.8 |
| 1 3 15 | 1.4032 | 66.59 | 8 | 303.3 | 0.4 | 65.9 | 2.1 |
| 3 1 15 | 1.4030 | 66.60 | 8 | 303.2 | 0.4 | 65.9 | 2.1 |
| 1 3 16 | 1.3894 | 67.34 | 8 | 243.5 | 0.2 | 58.3 | 1.6 |
| 3 1 16 | 1.3892 | 67.35 | 8 | 243.3 | 0.2 | 58.3 | 1.6 |
| 2 2 23 | 1.3861 | 67.52 | 8 | 1426.8 | 8.5 | 214.5 | 22.1 |
| 1 3 17 | 1.3751 | 68.14 | 8 | 211.5 | 0.2 | 55.0 | 1.4 |
| 3 1 17 | 1.3750 | 68.14 | 8 | 211.6 | 0.2 | 55.0 | 1.4 |
| 2 2 24 | 1.3660 | 68.65 | 8 | 362.7 | 0.5 | 57.5 | 1.6 |
| 1 3 18 | 1.3605 | 68.97 | 8 | 181.5 | 0.1 | 50.5 | 1.2 |
| 3 1 18 | 1.3603 | 68.98 | 8 | 181.2 | 0.1 | 50.5 | 1.2 |

## Limits

As a test, six supercells were drawn from the harmonic phonons' own distribution of displacements, with zero-point motion. This is the rms force that the harmonic constants miss in them, as a share of the whole, at the first of 100, 300 and 600 K where it passes 40%. The test's supercell is smaller than the phonons', and has harmonic constants of its own. A large share need not shift an element's mean frequency much.

| T (K) | All atoms of ordering F3-1 | Nb | Lu | Tl |
| --- | --- | --- | --- | --- |
| 600 | 33% | 43% | 27% | 37% |

| T (K) | All atoms of ordering F3-153 | Lu | Tl | Nb |
| --- | --- | --- | --- | --- |
| 600 | 34% | 27% | 34% | 44% |

Texture, absorption, anomalous scattering and diffuse scattering are left out. Each ordering is periodic, so lines that come only from its order would be weaker, broader or absent in a disordered sample. For Nb in ordering F3-1 43% of the rms force isn't harmonic at 600 K, so that element's motion is rough from there. For Nb in ordering F3-153 44% of the rms force isn't harmonic at 600 K, so that element's motion is rough from there.


The cell of ordering F3-1 is still the learned potential's, as DFT didn't relax it, so the peaks' shifts between the two cells are
  no test of either.